# Adsorption of small molecules: MgAlAt5, polymorph S5

The nominal charges in MgAlAt5 are Mg +2, Al +3 and At -1.

## Set-up

The slabs are cut from polymorph S5, as DFT relaxed it. Its indices are those of the surface energies.

The adsorption energy is E = E_both − E_slab − E_molecule, which is negative where the molecule binds. It bears on how the crystal takes to air, and on its use as a sensor or a catalyst.

The face is (001), on its best cut. It is the upper side of the (001) slab, whose other side differs and isn't searched. It is in a slab of 28 atoms whose surface cell is 7.39 by 8.73 Å at 90.0°, with one molecule in it. The sites are searched in PET-MAD, an open machine-learned potential trained on r²SCAN, with the D3 dispersion correction added. In each try the molecule is turned at random, lowered at a random place until it touches, and relaxed together with 12 of the slab's atoms. Those over 4 Å under the top are held. Water is also started split, as OH and H. A molecule counts as split if its own bonds have changed. After each try the molecule is taken away and the face relaxed again. If that lies over 0.05 eV under the clean face, the molecule has also set off a change of the face, and E_slab is the changed face's energy. A try doesn't count if it gains over 6 eV, if it only swaps an H with the slab, or if the molecule or a piece of it ends over 4.5 Å from the slab.

## The search

PET-MAD returned −75.0352 eV for the clean slab, and the following for the molecules alone.

| Molecule | Energy (eV) | Bonds (Å) |
| --- | --- | --- |
| H₂O | −15.3019 | O–H 0.96, O–H 0.96 |
| CO₂ | −24.7570 | C–O 1.16, C–O 1.16 |
| CO | −16.0395 | O–C 1.13 |
| NH₃ | −20.7768 | N–H 1.01, N–H 1.01, N–H 1.01 |

### H₂O

The contacts are the shortest distance from each of the molecule's elements to the slab, and name the molecule's atom first. The height is its mean above the face's outermost atom.

| Started | Ended | Energy (eV) | E_slab (eV) | Adsorption energy (eV) | Its bonds (Å) | Closest contacts (Å) | Height (Å) | Face's largest move (Å) | Counts |
| --- | --- | --- | --- | --- | --- | --- | --- | --- | --- |
| whole | whole | −90.4448 | −75.0352 | −0.108 | O–H 0.96, O–H 0.96 | H–At 3.40, O–At 3.76 | 2.86 | 0.15 | yes |
| whole | whole | −90.4439 | −75.0352 | −0.107 | O–H 0.96, O–H 0.96 | H–At 3.16, O–At 3.76 | 2.75 | 0.13 | yes |
| whole | whole | −90.4437 | −75.0352 | −0.107 | O–H 0.96, O–H 0.96 | H–At 3.46, O–At 3.60 | 2.84 | 0.12 | yes |
| split | whole | −90.4420 | −75.0352 | −0.105 | O–H 0.96, O–H 0.96 | H–At 3.04, O–At 3.89 | 2.94 | 0.13 | yes |
| whole | whole | −90.4410 | −75.0352 | −0.104 | O–H 0.96, O–H 0.96 | H–At 3.32, O–At 3.55 | 2.67 | 0.06 | yes |
| split | whole | −90.4405 | −75.0352 | −0.103 | O–H 0.96, O–H 0.96 | H–At 3.34, O–At 3.55 | 2.72 | 0.05 | yes |
| whole | whole | −90.4402 | −75.0352 | −0.103 | O–H 0.96, O–H 0.96 | H–At 3.29, O–At 3.63 | 2.76 | 0.06 | yes |
| whole | whole | −90.4394 | −75.0352 | −0.102 | O–H 0.96, O–H 0.96 | H–At 3.09, O–At 3.62 | 2.70 | 0.11 | yes |
| whole | whole | −90.4394 | −75.0352 | −0.102 | O–H 0.96, O–H 0.96 | H–At 3.32, O–At 3.60 | 2.82 | 0.09 | yes |
| split | whole | −90.4391 | −75.0352 | −0.102 | O–H 0.96, O–H 0.96 | H–At 3.40, O–At 3.60 | 2.87 | 0.09 | yes |
| whole | whole | −90.4317 | −75.0352 | −0.095 | O–H 0.96, O–H 0.96 | H–At 3.24, O–At 3.67 | 2.93 | 0.16 | yes |
| whole | whole | −90.4317 | −75.0352 | −0.095 | O–H 0.96, O–H 0.96 | H–At 3.18, O–At 3.67 | 2.83 | 0.11 | yes |
| whole | whole | −90.4313 | −75.0352 | −0.094 | O–H 0.96, O–H 0.96 | H–At 3.29, O–At 3.59 | 2.81 | 0.15 | yes |
| whole | whole | −90.4292 | −75.0352 | −0.092 | O–H 0.96, O–H 0.96 | H–At 3.07, O–At 3.63 | 2.86 | 0.14 | yes |
| whole | whole | −90.4286 | −75.0352 | −0.091 | O–H 0.96, O–H 0.96 | H–At 3.23, O–At 3.69 | 2.67 | 0.11 | yes |
| split | whole | −90.4112 | −75.0352 | −0.074 | O–H 0.97, O–H 0.97 | O–Mg 2.10, H–Mg 2.58 | 2.22 | 1.85 | yes |
| whole | whole | −90.4103 | −75.0352 | −0.073 | O–H 0.96, O–H 0.96 | H–At 3.19, O–At 3.57 | 3.35 | 0.13 | yes |
| split | whole | −90.4047 | −75.0352 | −0.068 | O–H 0.97, O–H 0.97 | O–Mg 2.10, H–Mg 2.58 | 2.24 | 1.84 | yes |
| whole | whole | −90.3947 | −75.0352 | −0.058 | O–H 0.96, O–H 0.96 | H–At 3.27, O–At 3.93 | 3.20 | 0.13 | yes |
| split | whole | −89.4530 | −75.0352 | 0.884 | O–H 0.97, O–H 0.97 | O–At 3.15, H–At 3.57 | 2.96 | 1.16 | yes, though still falling |
| split | split | −88.4703 | −75.0352 | 1.867 | O–H 0.95 | O–Mg 1.80, H–At 2.02 | 0.38 | 2.97 | yes |
| split | split | −87.8326 | −75.0352 | 2.505 | O–H 0.96 | H–Mg 1.87, O–At 2.20 | 0.78 | 0.48 | yes |
| split | split | −87.8251 | −75.0352 | 2.512 | O–H 0.96 | H–Mg 1.87, O–At 2.20 | 0.81 | 0.60 | yes |
| split | split | −87.7863 | −75.0352 | 2.551 | O–H 0.96 | H–Mg 1.86, O–At 2.19 | 0.70 | 0.62 | yes |
| split | split | −86.5593 | −75.0352 | 3.778 | O–H 0.97 | H–At 1.77, O–At 2.84 | 1.08 | 0.43 | yes, though still falling |
| split | split | −86.5259 | −75.0352 | 3.811 | O–H 0.97 | H–At 1.74, O–At 2.73 | 0.90 | 0.65 | yes, though still falling |
| split | split | −86.2586 | −75.0352 | 4.079 | O–H 0.99 | H–At 1.76, O–At 2.50 | 1.46 | 0.38 | yes, though still falling |
| split | split | −85.8591 | −75.0352 | 4.478 | O–H 0.97 | H–At 1.73, O–At 2.52 | 0.98 | 0.28 | yes, though still falling |

### CO₂

| Started | Ended | Energy (eV) | E_slab (eV) | Adsorption energy (eV) | Its bonds (Å) | Closest contacts (Å) | Height (Å) | Face's largest move (Å) | Counts |
| --- | --- | --- | --- | --- | --- | --- | --- | --- | --- |
| whole | whole | −100.0486 | −75.0352 | −0.256 | C–O 1.16, C–O 1.16 | C–At 3.74, O–At 3.82 | 3.15 | 0.06 | yes |
| whole | whole | −100.0477 | −75.0352 | −0.255 | C–O 1.16, C–O 1.16 | C–At 3.81, O–At 3.87 | 3.20 | 0.14 | yes |
| whole | whole | −100.0472 | −75.0352 | −0.255 | C–O 1.16, C–O 1.16 | C–At 3.78, O–At 3.89 | 3.22 | 0.11 | yes |
| whole | whole | −100.0451 | −75.0352 | −0.253 | C–O 1.16, C–O 1.16 | C–At 3.80, O–At 3.85 | 3.18 | 0.10 | yes |
| whole | whole | −100.0389 | −75.0352 | −0.247 | C–O 1.16, C–O 1.16 | C–At 3.82, O–At 3.94 | 3.18 | 0.20 | yes |
| whole | whole | −100.0256 | −75.0352 | −0.233 | C–O 1.16, C–O 1.16 | C–At 3.66, O–At 3.78 | 3.22 | 0.09 | yes |
| whole | whole | −100.0243 | −75.0352 | −0.232 | C–O 1.16, C–O 1.16 | C–At 3.85, O–At 3.86 | 3.23 | 0.06 | yes |
| whole | whole | −100.0214 | −75.0352 | −0.229 | C–O 1.16, C–O 1.16 | C–At 3.73, O–At 3.82 | 3.18 | 0.11 | yes |
| whole | whole | −100.0113 | −75.0352 | −0.219 | C–O 1.16, C–O 1.16 | C–At 3.70, O–At 3.80 | 3.45 | 0.11 | yes |
| whole | whole | −100.0039 | −75.0352 | −0.212 | C–O 1.16, C–O 1.16 | O–At 3.93, C–At 4.02 | 3.86 | 0.08 | yes |
| whole | whole | −100.0024 | −75.0352 | −0.210 | C–O 1.16, C–O 1.16 | O–At 3.67, C–At 3.78 | 3.34 | 0.05 | yes |
| whole | whole | −99.9970 | −75.0352 | −0.205 | C–O 1.16, C–O 1.16 | O–At 3.80, C–At 3.87 | 3.57 | 0.14 | yes |
| whole | whole | −99.9915 | −75.0352 | −0.199 | C–O 1.16, C–O 1.16 | O–At 3.72, C–At 4.05 | 3.48 | 0.10 | yes |
| whole | whole | −99.9810 | −75.0352 | −0.189 | C–O 1.16, C–O 1.16 | O–At 3.86, C–At 4.62 | 3.94 | 0.14 | yes |

### CO

| Started | Ended | Energy (eV) | E_slab (eV) | Adsorption energy (eV) | Its bonds (Å) | Closest contacts (Å) | Height (Å) | Face's largest move (Å) | Counts |
| --- | --- | --- | --- | --- | --- | --- | --- | --- | --- |
| whole | whole | −91.1377 | −75.0352 | −0.063 | O–C 1.13 | C–At 3.86, O–At 4.14 | 3.34 | 0.05 | yes |
| whole | whole | −91.1310 | −75.0352 | −0.056 | O–C 1.13 | O–At 3.77, C–At 4.12 | 3.49 | 0.04 | yes |
| whole | whole | −91.1299 | −75.0352 | −0.055 | O–C 1.13 | O–At 3.84, C–At 3.95 | 3.44 | 0.10 | yes |
| whole | whole | −91.1289 | −75.0352 | −0.054 | O–C 1.13 | O–At 3.96, C–At 4.05 | 3.54 | 0.07 | yes |
| whole | whole | −91.1272 | −75.0352 | −0.053 | O–C 1.13 | O–At 3.94, C–At 4.21 | 3.38 | 0.06 | yes |
| whole | whole | −91.1263 | −75.0352 | −0.052 | O–C 1.13 | C–At 3.90, O–At 4.00 | 3.33 | 0.14 | yes |
| whole | whole | −91.1242 | −75.0352 | −0.050 | O–C 1.13 | O–At 3.93, C–At 4.16 | 3.51 | 0.05 | yes |
| whole | whole | −91.1226 | −75.0352 | −0.048 | O–C 1.13 | O–At 3.89, C–At 4.16 | 3.79 | 0.10 | yes |
| whole | whole | −91.1224 | −75.0352 | −0.048 | O–C 1.13 | O–At 3.89, C–At 3.98 | 3.29 | 0.10 | yes |
| whole | whole | −91.1206 | −75.0352 | −0.046 | O–C 1.13 | O–At 3.87, C–At 4.02 | 3.49 | 0.10 | yes |
| whole | whole | −91.1186 | −75.0352 | −0.044 | O–C 1.13 | O–At 3.88, C–At 4.03 | 3.44 | 0.09 | yes |
| whole | whole | −91.1170 | −75.0352 | −0.042 | O–C 1.13 | C–At 3.97, O–At 4.05 | 3.67 | 0.09 | yes |
| whole | whole | −91.1132 | −75.0352 | −0.039 | O–C 1.13 | O–At 3.86, C–At 4.45 | 3.66 | 0.13 | yes |
| whole | whole | −91.1074 | −75.0352 | −0.033 | O–C 1.13 | C–At 3.83, O–At 3.92 | 3.66 | 0.12 | yes |

### NH₃

| Started | Ended | Energy (eV) | E_slab (eV) | Adsorption energy (eV) | Its bonds (Å) | Closest contacts (Å) | Height (Å) | Face's largest move (Å) | Counts |
| --- | --- | --- | --- | --- | --- | --- | --- | --- | --- |
| whole | whole | −95.9103 | −75.0352 | −0.098 | N–H 1.01, N–H 1.01, N–H 1.01 | H–At 3.48, N–At 3.82 | 3.25 | 0.08 | yes |
| whole | whole | −95.9065 | −75.0352 | −0.095 | N–H 1.01, N–H 1.01, N–H 1.01 | H–At 3.50, N–At 4.35 | 3.49 | 0.06 | yes |
| whole | whole | −95.9047 | −75.0352 | −0.093 | N–H 1.01, N–H 1.01, N–H 1.01 | H–At 3.44, N–At 3.81 | 3.30 | 0.15 | yes |
| whole | whole | −95.9004 | −75.0352 | −0.088 | N–H 1.01, N–H 1.01, N–H 1.01 | H–At 3.47, N–At 3.85 | 3.29 | 0.07 | yes |
| whole | whole | −95.8998 | −75.0352 | −0.088 | N–H 1.01, N–H 1.01, N–H 1.01 | H–At 3.39, N–At 3.80 | 3.35 | 0.14 | yes |
| whole | whole | −95.8964 | −75.0352 | −0.084 | N–H 1.01, N–H 1.01, N–H 1.01 | H–At 3.40, N–At 3.85 | 3.38 | 0.16 | yes |
| whole | whole | −95.8952 | −75.0352 | −0.083 | N–H 1.01, N–H 1.01, N–H 1.01 | H–At 3.30, N–At 3.84 | 3.30 | 0.06 | yes |
| whole | whole | −95.8944 | −75.0352 | −0.082 | N–H 1.01, N–H 1.01, N–H 1.01 | H–At 3.55, N–At 3.71 | 3.22 | 0.11 | yes |
| whole | whole | −95.8902 | −75.0352 | −0.078 | N–H 1.01, N–H 1.01, N–H 1.01 | H–At 3.39, N–At 4.17 | 3.47 | 0.10 | yes |
| whole | whole | −95.8834 | −75.0352 | −0.071 | N–H 1.01, N–H 1.01, N–H 1.01 | H–At 3.46, N–At 4.23 | 3.45 | 0.03 | yes |
| whole | whole | −95.8834 | −75.0352 | −0.071 | N–H 1.01, N–H 1.01, N–H 1.01 | H–At 3.50, N–At 4.31 | 3.48 | 0.04 | yes |
| whole | whole | −95.8744 | −75.0352 | −0.062 | N–H 1.01, N–H 1.01, N–H 1.01 | H–At 3.38, N–At 4.23 | 3.49 | 0.09 | yes |
| whole | whole | −95.8593 | −75.0352 | −0.047 | N–H 1.01, N–H 1.01, N–H 1.01 | H–At 3.47, N–At 3.68 | 3.57 | 0.17 | yes |
| whole | whole | −95.8554 | −75.0352 | −0.043 | N–H 1.01, N–H 1.01, N–H 1.01 | H–At 3.35, N–At 4.36 | 4.11 | 0.07 | yes |

For the most strongly bound try, CO₂, E = −100.0486 − (−75.0352) − (−24.7570) = −0.256 eV. The whole search took 3 minutes on a machine with 60 CPU cores.

## The check in DFT

These lowest tries are run as they are in r²SCAN+rVV10, with a dipole correction, a 600 eV cutoff and a 2×2×1 mesh. Forces remain, since DFT relaxes nothing here and the held atoms never moved. For the clean slab VASP printed:

```
       N       E                     dE             d eps       ncg     rms          rms(c)
DAV:   1    -0.124530403395E+04   -0.12453E+04   -0.58272E+00  2184   0.112E+01    0.255E+00
DAV:   2    -0.124530655118E+04   -0.25172E-02   -0.55801E-01  2904   0.430E+00    0.212E+00
DAV:   3    -0.124530709172E+04   -0.54055E-03   -0.15693E-01  2688   0.139E+00    0.713E-01
DAV:   4    -0.124530540922E+04    0.16825E-02   -0.24116E-02  2808   0.868E-01    0.469E-01
DAV:   5    -0.124530639391E+04   -0.98469E-03   -0.65765E-03  2784   0.480E-01    0.154E-01
DAV:   6    -0.124530648873E+04   -0.94822E-04   -0.17883E-03  2624   0.353E-01    0.139E-01
DAV:   7    -0.124530689239E+04   -0.40366E-03   -0.28525E-04  1936   0.113E-01    0.954E-02
DAV:   8    -0.124530680728E+04    0.85107E-04   -0.32296E-05  1192   0.758E-02    0.873E-02
DAV:   9    -0.124530686691E+04   -0.59632E-04   -0.18589E-05  1096   0.375E-02    0.663E-02
DAV:  10    -0.124530703714E+04   -0.17023E-03   -0.20937E-05  1168   0.361E-02    0.124E-02
DAV:  11    -0.124530708744E+04   -0.50298E-04   -0.12629E-05  1144   0.303E-02    0.116E-02
DAV:  12    -0.124530718727E+04   -0.99829E-04   -0.25777E-05  1264   0.257E-02    0.119E-02
DAV:  13    -0.124530724242E+04   -0.55152E-04   -0.11567E-05  1160   0.265E-02    0.136E-02
DAV:  14    -0.124530726809E+04   -0.25669E-04   -0.92946E-06  1152   0.188E-02
   1 F= -.12453073E+04 E0= -.12453073E+04  d E =-.856545E-11

  FREE ENERGIE OF THE ION-ELECTRON SYSTEM (eV)
  ---------------------------------------------------
  free  energy   TOTEN  =     -1245.30726809 eV

  energy  without entropy=    -1245.30726809  energy(sigma->0) =    -1245.30726809

 dipolmoment           0.000000      0.000000     -0.009891 electrons x Angstroem
```

With CO₂:

```
       N       E                     dE             d eps       ncg     rms          rms(c)
DAV:   1    -0.127064476268E+04   -0.12706E+04   -0.62916E+00  2256   0.120E+01    0.269E+00
DAV:   2    -0.127064640468E+04   -0.16420E-02   -0.60064E-01  3024   0.443E+00    0.214E+00
DAV:   3    -0.127064940781E+04   -0.30031E-02   -0.20101E-01  2896   0.184E+00    0.777E-01
DAV:   4    -0.127064499508E+04    0.44127E-02   -0.38950E-02  2984   0.887E-01    0.519E-01
DAV:   5    -0.127064536566E+04   -0.37058E-03   -0.75387E-03  2824   0.460E-01    0.184E-01
DAV:   6    -0.127064553908E+04   -0.17342E-03   -0.19151E-03  2832   0.299E-01    0.169E-01
DAV:   7    -0.127064580438E+04   -0.26531E-03   -0.29253E-04  2136   0.935E-02    0.931E-02
DAV:   8    -0.127064578614E+04    0.18243E-04   -0.12667E-04  1496   0.989E-02
   1 F= -.12706458E+04 E0= -.12706458E+04  d E =-.364728E-14

  FREE ENERGIE OF THE ION-ELECTRON SYSTEM (eV)
  ---------------------------------------------------
  free  energy   TOTEN  =     -1270.64578614 eV

  energy  without entropy=    -1270.64578614  energy(sigma->0) =    -1270.64578614

 dipolmoment           0.000000      0.000000     -0.029421 electrons x Angstroem

 POSITION                                       TOTAL-FORCE (eV/Angst)
 -----------------------------------------------------------------------------------
      6.47016      7.15629     24.95948         0.038714      0.068850     -0.074004
      7.19449      8.06169     24.87301        -0.057182     -0.084603      0.047988
      5.74516      6.25224     25.04163         0.039726      0.025249     -0.004216
      6.18984      6.26639     20.02199        -0.011625      0.000894     -0.037596
      2.50813      4.08388     20.04882        -0.033815     -0.029409     -0.061912
      2.51552      8.45356     20.05547        -0.029124      0.022856     -0.041487
      6.20582      1.91433     20.03675         0.008434      0.005115     -0.013893
      7.38393      4.02461      8.75455        -0.010544     -0.033095     -0.041211
      3.69552      6.35745      8.77365        -0.032259      0.026687     -0.045345
      3.88042      1.98576     13.60030        -0.022419     -0.012275      0.006310
      0.17964      8.37408     13.60470         0.001167      0.004592      0.010010
      6.33579      2.00655      7.48703         0.000077      0.004042      0.034213
      2.64378      8.39341      7.53821        -0.001956     -0.011334      0.014256
      2.54705      4.08373      7.67711         0.018257      0.019658     -0.040362
      6.23918      6.30988      7.68927         0.016777     -0.002837     -0.052385
      3.75756      1.82200     11.06236         0.006077     -0.001608     -0.011807
      0.06694      8.53858     11.06518         0.002954      0.003600      0.001962
      0.03414      4.15219     11.29627         0.004661     -0.001615      0.036163
      3.72207      6.20657     11.31366         0.017654     -0.005486      0.037648
      5.03535      8.46553     14.74421         0.005942      0.015122     -0.025488
      1.35315      1.88759     14.74557        -0.027697     -0.011108     -0.027965
      4.94509      4.05140     14.76567        -0.004248     -0.002508     -0.014434
      1.23766      6.30236     14.77136        -0.002554      0.011369     -0.026893
      3.73593      6.27777     18.25116         0.009805     -0.017704      0.210892
      0.04201      4.08436     18.25028         0.036391      0.011073      0.202734
      0.05564      8.47658     18.28743        -0.018076     -0.034028      0.181397
      3.73222      1.88409     18.28742         0.014116      0.029705      0.180239
      1.26079      6.26322     21.78417         0.020075     -0.001814     -0.105977
      4.96713      8.45261     21.79384        -0.009655     -0.012710     -0.101690
      4.95828      4.08713     21.79013         0.022849      0.016777     -0.119224
      1.26759      1.90908     21.81111        -0.002523     -0.003455     -0.117925
 -----------------------------------------------------------------------------------
    total drift:                                0.003613      0.005629     -0.039408
```

For CO₂ alone:

```
  FREE ENERGIE OF THE ION-ELECTRON SYSTEM (eV)
  ---------------------------------------------------
  free  energy   TOTEN  =       -25.19075556 eV

  energy  without entropy=      -25.19075556  energy(sigma->0) =      -25.19075556
```

So E = −1270.6458 − (−1245.3073) − (−25.1908) = −0.148 eV, against PET-MAD's −0.256. The largest force on the molecule's atoms is 0.11 eV/Å.

With H₂O:

```
       N       E                     dE             d eps       ncg     rms          rms(c)
DAV:   1    -0.126048425431E+04   -0.12605E+04   -0.59623E+00  2216   0.116E+01    0.255E+00
DAV:   2    -0.126049300387E+04   -0.87496E-02   -0.59287E-01  2960   0.445E+00    0.224E+00
DAV:   3    -0.126049068083E+04    0.23230E-02   -0.12427E-01  3040   0.150E+00    0.110E+00
DAV:   4    -0.126049228218E+04   -0.16013E-02   -0.21685E-02  2800   0.884E-01    0.339E-01
DAV:   5    -0.126049220794E+04    0.74237E-04   -0.75179E-03  2904   0.544E-01    0.220E-01
DAV:   6    -0.126049245555E+04   -0.24761E-03   -0.15712E-03  2312   0.233E-01    0.116E-01
DAV:   7    -0.126049245804E+04   -0.24959E-05   -0.93409E-04  2336   0.200E-01    0.101E-01
DAV:   8    -0.126049263589E+04   -0.17785E-03   -0.23399E-04  1864   0.103E-01    0.319E-02
DAV:   9    -0.126049263626E+04   -0.36981E-06   -0.31508E-05  1296   0.455E-02
   1 F= -.12604926E+04 E0= -.12604926E+04  d E =-.295281E-32

  FREE ENERGIE OF THE ION-ELECTRON SYSTEM (eV)
  ---------------------------------------------------
  free  energy   TOTEN  =     -1260.49263626 eV

  energy  without entropy=    -1260.49263626  energy(sigma->0) =    -1260.49263626

 dipolmoment           0.000000      0.000000      0.131929 electrons x Angstroem

 POSITION                                       TOTAL-FORCE (eV/Angst)
 -----------------------------------------------------------------------------------
      2.67236      8.61833     24.34666         0.003380      0.065467     -0.027262
      3.89663      7.93938     24.92863         0.056816      0.019709      0.004685
      2.94096      7.86562     24.87965        -0.082836     -0.072803     -0.000082
      6.37798      6.29133     20.03604        -0.014746      0.011289     -0.007410
      2.66520      4.14620     20.05710        -0.017608     -0.029227     -0.009086
      2.65812      8.48077     20.09427        -0.009489      0.004155     -0.034945
      6.34969      1.94631     20.06428         0.007543     -0.013787     -0.003030
      7.38393      4.02461      8.75455        -0.010646     -0.033319     -0.042508
      3.69552      6.35745      8.77365        -0.032380      0.026757     -0.046764
      3.88042      1.98576     13.60030        -0.021500     -0.012704      0.008396
      0.17964      8.37408     13.60470         0.002485      0.004219      0.012123
      6.33579      2.00655      7.48703        -0.000063      0.001253      0.030789
      2.64378      8.39341      7.53821        -0.002300     -0.008674      0.011912
      2.54705      4.08373      7.67711         0.020228      0.015314     -0.045377
      6.23918      6.30988      7.68927         0.018054      0.000734     -0.058136
      3.75756      1.82200     11.06236         0.005589     -0.002653     -0.020053
      0.06694      8.53858     11.06518         0.002252      0.004870     -0.007392
      0.03414      4.15219     11.29627         0.004966     -0.000847      0.045643
      3.72207      6.20657     11.31366         0.017974     -0.006366      0.046767
      5.03535      8.46553     14.74421         0.016452      0.014026     -0.012329
      1.35315      1.88759     14.74557        -0.009340     -0.002677     -0.018542
      4.94509      4.05140     14.76567         0.006193      0.007644     -0.002008
      1.23766      6.30236     14.77136         0.006851      0.008028     -0.015645
      3.89513      6.31288     18.28000         0.003409     -0.001516      0.173863
      0.20243      4.10184     18.27057         0.003271      0.005393      0.189443
      0.19291      8.50881     18.30444         0.011857     -0.021142      0.189336
      3.86595      1.92241     18.32928         0.018034      0.010578      0.150445
      1.42676      6.29335     21.81399         0.005084      0.008167     -0.131648
      5.14622      8.48011     21.81657        -0.017944      0.004959     -0.110120
      5.12458      4.13138     21.80949         0.006338     -0.004252     -0.129078
      1.42875      1.94447     21.85450         0.002077     -0.002595     -0.141986
 -----------------------------------------------------------------------------------
    total drift:                                0.005108      0.007668     -0.004179
```

For H₂O alone:

```
  FREE ENERGIE OF THE ION-ELECTRON SYSTEM (eV)
  ---------------------------------------------------
  free  energy   TOTEN  =       -15.06444121 eV

  energy  without entropy=      -15.06444121  energy(sigma->0) =      -15.06444121
```

So E = −1260.4926 − (−1245.3073) − (−15.0644) = −0.121 eV, against PET-MAD's −0.108. The largest force on the molecule's atoms is 0.11 eV/Å.

With NH₃:

```
       N       E                     dE             d eps       ncg     rms          rms(c)
DAV:   1    -0.126561310028E+04   -0.12656E+04   -0.58592E+00  2248   0.113E+01    0.255E+00
DAV:   2    -0.126562004853E+04   -0.69483E-02   -0.58706E-01  3112   0.440E+00    0.211E+00
DAV:   3    -0.126562036395E+04   -0.31541E-03   -0.13911E-01  2848   0.144E+00    0.852E-01
DAV:   4    -0.126562019773E+04    0.16621E-03   -0.20400E-02  2992   0.803E-01    0.403E-01
DAV:   5    -0.126562040121E+04   -0.20348E-03   -0.68159E-03  2928   0.460E-01    0.146E-01
DAV:   6    -0.126562064087E+04   -0.23965E-03   -0.10433E-03  2248   0.238E-01    0.683E-02
DAV:   7    -0.126562082017E+04   -0.17930E-03   -0.42285E-04  2648   0.129E-01    0.323E-02
DAV:   8    -0.126562093188E+04   -0.11171E-03   -0.36861E-05  1352   0.557E-02    0.165E-02
DAV:   9    -0.126562101129E+04   -0.79412E-04   -0.15321E-05  1208   0.352E-02    0.291E-02
DAV:  10    -0.126562112274E+04   -0.11144E-03   -0.21192E-05  1216   0.352E-02    0.178E-02
DAV:  11    -0.126562112721E+04   -0.44703E-05   -0.11024E-05  1200   0.287E-02
   1 F= -.12656211E+04 E0= -.12656211E+04  d E =-.327407E-20

  FREE ENERGIE OF THE ION-ELECTRON SYSTEM (eV)
  ---------------------------------------------------
  free  energy   TOTEN  =     -1265.62112721 eV

  energy  without entropy=    -1265.62112721  energy(sigma->0) =    -1265.62112721

 dipolmoment           0.000000      0.000000     -0.157946 electrons x Angstroem

 POSITION                                       TOTAL-FORCE (eV/Angst)
 -----------------------------------------------------------------------------------
      0.16979      3.45951     24.81432        -0.078356     -0.103110     -0.026618
      1.64657      4.06253     24.56169         0.119460     -0.024273     -0.069735
      0.86280      4.40155     25.93559        -0.007194      0.030986      0.114337
      0.73541      4.28884     24.93835        -0.041070      0.083810     -0.021041
      6.27296      6.33066     20.04403        -0.037670      0.016741      0.011793
      2.55166      4.17866     20.01424         0.044656     -0.032503      0.025525
      2.57006      8.49539     20.04417         0.015006      0.012832      0.008231
      6.26419      1.97047     20.04730        -0.033015     -0.027614      0.019659
      7.38393      4.02461      8.75455        -0.010822     -0.033274     -0.042209
      3.69552      6.35745      8.77365        -0.032594      0.027115     -0.046397
      3.88042      1.98576     13.60030        -0.021664     -0.014091      0.007748
      0.17964      8.37408     13.60470         0.000711      0.004852      0.012028
      6.33579      2.00655      7.48703         0.001782      0.006750      0.033949
      2.64378      8.39341      7.53821        -0.000013     -0.014835      0.014538
      2.54705      4.08373      7.67711         0.017517      0.019976     -0.041187
      6.23918      6.30988      7.68927         0.015459     -0.003614     -0.053648
      3.75756      1.82200     11.06236         0.005127     -0.001709     -0.020423
      0.06694      8.53858     11.06518         0.002541      0.004593     -0.007079
      0.03414      4.15219     11.29627         0.004375     -0.001404      0.037859
      3.72207      6.20657     11.31366         0.017453     -0.005395      0.039676
      5.03535      8.46553     14.74421         0.009928      0.024572     -0.028056
      1.35315      1.88759     14.74557        -0.016179     -0.007129     -0.024738
      4.94509      4.05140     14.76567        -0.000216      0.002130     -0.015178
      1.23766      6.30236     14.77136        -0.000122      0.019332     -0.024571
      3.82241      6.34277     18.25332        -0.014892     -0.034179      0.169790
      0.09496      4.13765     18.26167         0.017283      0.010243      0.159876
      0.09671      8.52240     18.28913         0.014036      0.004159      0.161133
      3.78507      1.94598     18.31150         0.009669      0.023760      0.127811
      1.34833      6.33897     21.77771        -0.018334      0.002560     -0.107618
      5.03399      8.51120     21.81716         0.002001     -0.009726     -0.142228
      5.02010      4.14932     21.80516         0.012942      0.023392     -0.161912
      1.33245      1.97694     21.79664         0.002192     -0.004947     -0.111317
 -----------------------------------------------------------------------------------
    total drift:                                0.009009      0.001462     -0.021325
```

For NH₃ alone:

```
  FREE ENERGIE OF THE ION-ELECTRON SYSTEM (eV)
  ---------------------------------------------------
  free  energy   TOTEN  =       -20.19720939 eV

  energy  without entropy=      -20.19720939  energy(sigma->0) =      -20.19720939
```

So E = −1265.6211 − (−1245.3073) − (−20.1972) = −0.117 eV, against PET-MAD's −0.098. The largest force on the molecule's atoms is 0.14 eV/Å.

## Result

| Molecule | PET-MAD (eV) | DFT at that geometry, where checked (eV) | Closest contacts (Å) |
| --- | --- | --- | --- |
| CO₂ | −0.26 | −0.15 | C–At 3.74, O–At 3.82 |
| H₂O | −0.11 | −0.12 | H–At 3.40, O–At 3.76 |
| NH₃ | −0.10 | −0.12 | H–At 3.48, N–At 3.82 |
| CO | −0.06 |  | C–At 3.86, O–At 4.14 |
| H₂O, split | 1.87 |  | O–Mg 1.80, H–At 2.02 |

DFT differs from PET-MAD by +0.11, −0.01 and −0.02 eV. The largest in size, 0.11 eV, is taken as PET-MAD's error bar for the molecules that were checked.

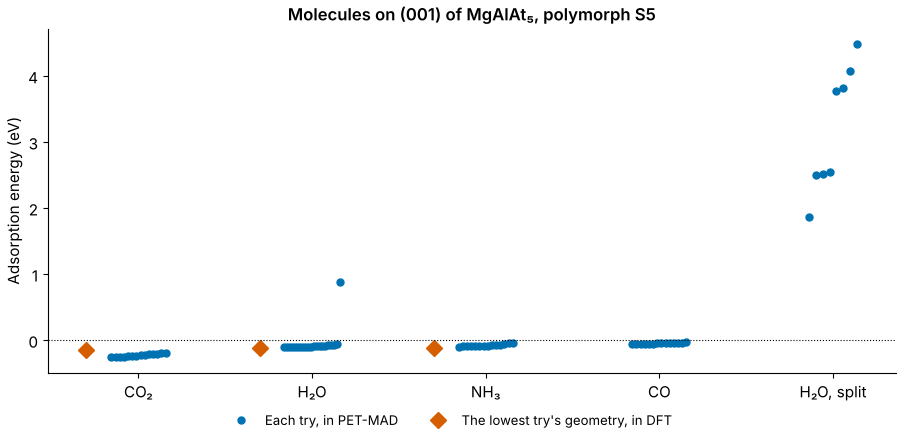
The adsorption energy at the end of each try that counts. Below zero the molecule is bound.

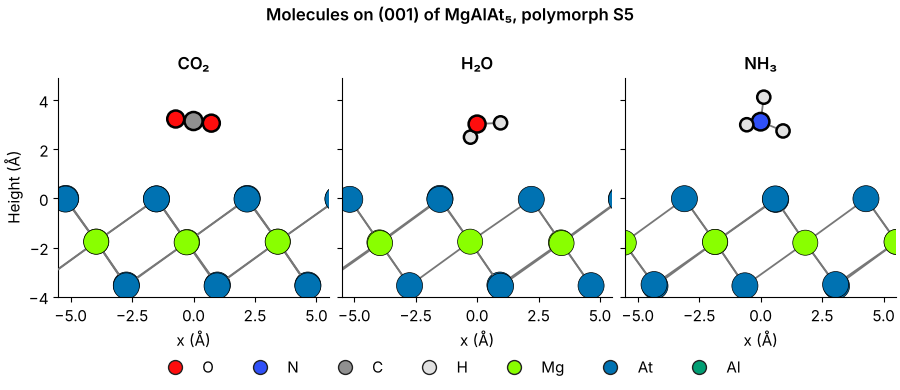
The geometries of the most strongly bound molecules in PET-MAD, seen along y, with a slice of the slab 7.2 Å deep. The molecule's atoms have heavy outlines and are drawn in front, and heights are from the face's outermost atom, which can lie outside the slice.

## Limits

These are static energies at 0 K for one molecule in each cell, with no zero-point energy or entropy. No barrier to splitting was calculated, and a search from random starts can miss the lowest site. Molecules with a spin, such as O₂, were left out, as PET-MAD has none. CO₂ was only started straight, and its lowest try stayed nearly so. Bent and bonded to the face, it might bind far more strongly. Under H₂O, split, an atom of the face moves 3.0 Å. Spin–orbit coupling is left out, though it is strong in At.
